# Powder patterns and thermal motion: Eu3LuMg, polymorph F2

DFT here is VASP in r²SCAN+rVV10.

Eu3LuMg is treated as an alloy, with no charges.

The phonons here are calculated in the learned interatomic potential that was used for the structure search.

A powder pattern is how a laboratory would recognise the phase. The lines' places follow from the cell by Bragg's law, λ = 2d sin θ, and their strengths from the structure factor F = Σ f·exp(−2π² g·U·g)·exp(2πi g·r), summed over the atoms. Here g is the reciprocal vector of length 1/d, r an atom's place, U its tensor of mean square displacements, and f its scattering strength. For X-rays f starts at the atomic number and falls with sin θ/λ, and for neutrons it's a fixed length, which doesn't grow with the atomic number. Both come from standard tables for neutral, natural atoms. The wavelength is set to λ = 1.5406 Å (copper Kα₁) throughout.

Polymorph F2's values are those of ordering F2-1 (Aem2, 30 atoms) alone. It stands for 100% of the weight at 300 K, which is its own and that of any other orderings that weren't calculated and are assigned to it. It is periodic, so disorder among the sites isn't included.

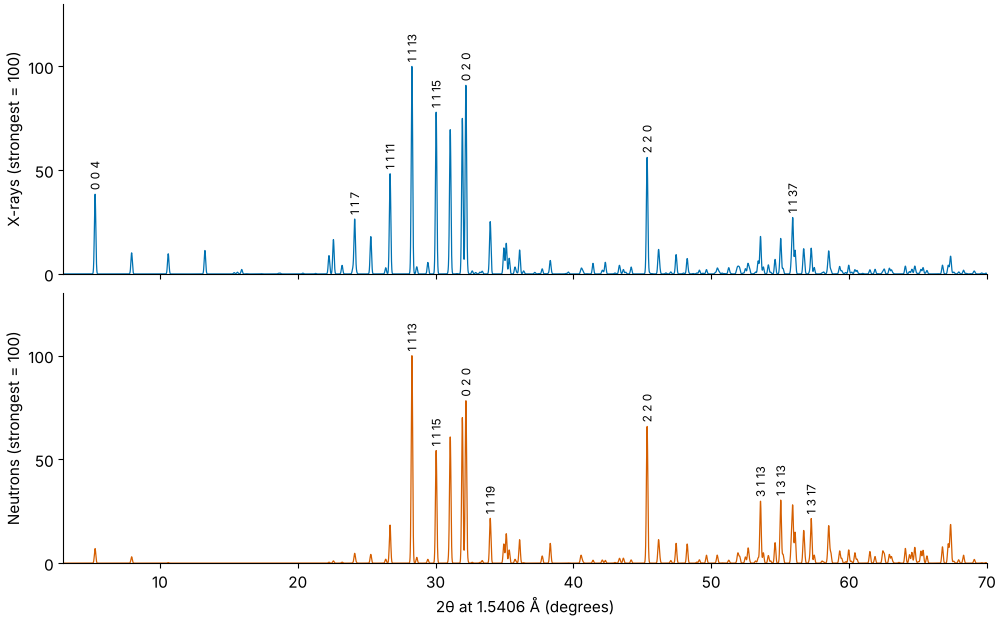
The calculated powder pattern of F2, for X-rays (top) and neutrons (bottom). Lines are given a full width of 0.12°, and some strong peaks are labelled, in the conventional cell of F2, by the reflection that adds the most at their top.

## Polymorph F2

DFT's static cell, in Aem2, has a = 5.696, b = 5.504 and c = 66.710 Å, with α = 90.0°, β = 90.0° and γ = 90.0°. The thermal strain comes from the learned potential's phonons in twelve strained cells. To first order it is the elastic compliance times Σ E·γ/V, where E is a mode's energy with its zero-point part, γ its Grüneisen tensor and V the volume. At 300 K that gives 0.99%, 0.91% and −0.03% along a, b and c. The cell then has a = 5.753, b = 5.555 and c = 66.687 Å, with α = 90.0°, β = 90.0° and γ = 90.0°, which is 1.9% larger in volume. The fractional coordinates are left as DFT's.

### Thermal motion

An atom of mass m has U = Σ E·e·e*/(m·ω²), averaged over the mesh's wave vectors and summed over the branches, where E is a mode's energy with its zero-point part and e the atom's part of its eigenvector. These come from the learned potential's harmonic phonons, on a mesh of 16×14×2. A finite mesh misses a little of the longest waves' motion. At 300 K the distinct sites have the following, in Å², with B = 8π²U for the mean.

| Element and Wyckoff letter | x | y | z | Least U | Middle | Greatest | Mean U | B |
| --- | --- | --- | --- | --- | --- | --- | --- | --- |
| Mg c | 0.7429 | 0.2500 | 0.0696 | 0.0249 | 0.0287 | 0.0317 | 0.0284 | 2.24 |
| Mg c | 0.8026 | 0.7500 | 0.2697 | 0.0153 | 0.0180 | 0.0226 | 0.0186 | 1.47 |
| Mg c | 0.8029 | 0.7500 | 0.1694 | 0.0152 | 0.0178 | 0.0224 | 0.0185 | 1.46 |
| Eu c | 0.7525 | 0.7500 | 0.0404 | 0.0197 | 0.0206 | 0.0232 | 0.0212 | 1.67 |
| Eu c | 0.7496 | 0.2500 | 0.3807 | 0.0232 | 0.0240 | 0.0240 | 0.0237 | 1.87 |
| Eu c | 0.7500 | 0.7500 | 0.4207 | 0.0234 | 0.0242 | 0.0243 | 0.0240 | 1.89 |
| Eu c | 0.7532 | 0.7500 | 0.3407 | 0.0217 | 0.0233 | 0.0244 | 0.0231 | 1.82 |
| Eu c | 0.7496 | 0.2500 | 0.0010 | 0.0225 | 0.0233 | 0.0238 | 0.0232 | 1.83 |
| Eu c | 0.7323 | 0.2500 | 0.3008 | 0.0168 | 0.0204 | 0.0235 | 0.0202 | 1.60 |
| Eu c | 0.7501 | 0.2500 | 0.4609 | 0.0232 | 0.0241 | 0.0241 | 0.0238 | 1.88 |
| Eu c | 0.7312 | 0.2500 | 0.1385 | 0.0164 | 0.0196 | 0.0225 | 0.0195 | 1.54 |
| Eu c | 0.7554 | 0.7500 | 0.0992 | 0.0191 | 0.0196 | 0.0228 | 0.0205 | 1.62 |
| Lu c | 0.6882 | 0.2500 | 0.2459 | 0.0129 | 0.0130 | 0.0145 | 0.0135 | 1.06 |
| Lu c | 0.6881 | 0.2500 | 0.1932 | 0.0129 | 0.0129 | 0.0145 | 0.0134 | 1.06 |
| Lu c | 0.8146 | 0.7500 | 0.2195 | 0.0106 | 0.0117 | 0.0158 | 0.0127 | 1.00 |

| T (K) | Mean U of Mg | Mean U of Eu | Mean U of Lu |
| --- | --- | --- | --- |
| 0 | 0.0048 | 0.0022 | 0.0015 |
| 100 | 0.0086 | 0.0076 | 0.0046 |
| 200 | 0.0150 | 0.0148 | 0.0089 |
| 300 | 0.0218 | 0.0221 | 0.0132 |
| 400 | 0.0288 | 0.0295 | 0.0176 |
| 600 | 0.0429 | 0.0441 | 0.0263 |
| 900 | 0.0641 | 0.0661 | 0.0394 |

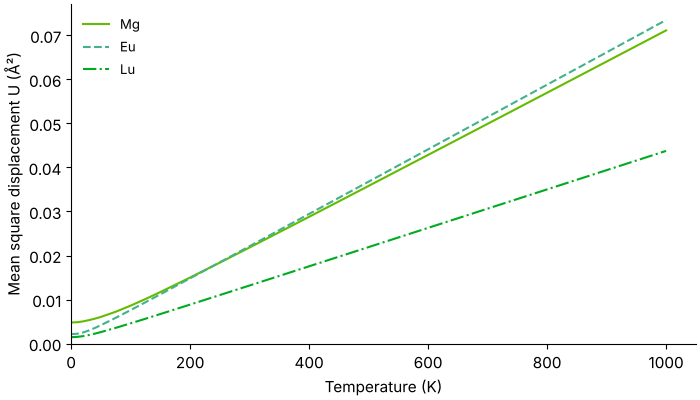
The harmonic mean square displacement along one direction in F2, averaged over directions and over each element's atoms. What remains at 0 K is zero-point motion.

### The strongest X-ray line, worked through

For 1 1 13, d = 3.1524 Å, so 2θ = 28.29° and sin θ/λ = 0.1586 per Å. Each element's sum is over its atoms in the calculated cell of 30, and holds their phases and thermal factors.

| Element | f (electrons) | Sum, real part | Imaginary part |
| --- | --- | --- | --- |
| Mg | 9.34 | 2.845 | −2.719 |
| Eu | 54.63 | 13.792 | −6.111 |
| Lu | 62.86 | −2.301 | 3.001 |

Adding f times each sum gives |F| = 657.9 electrons. The line's strength is |F|² times the number of equivalent reflections, 8, times the Lorentz and polarisation factor (1 + cos²2θ)/(sin²θ·cos θ) = 30.7. Neutrons have the same form without the factor 1 + cos²2θ.

### Lines

From 2θ = 3.1° to 70°, 129 distinct reflections reach 1% of the strongest for X-rays or for neutrons. Reflections that overlap are listed apart.

| h k l | d (Å) | 2θ (°) | Equivalents | X-ray F (electrons) | X-ray strength (strongest = 100) | Neutron F (fm) | Neutron strength (strongest = 100) |
| --- | --- | --- | --- | --- | --- | --- | --- |
| 0 0 4 | 16.6717 | 5.30 | 2 | 147.7 | 38.4 | 10.7 | 7.0 |
| 0 0 6 | 11.1145 | 7.95 | 2 | 114.3 | 10.2 | 10.6 | 3.1 |
| 0 0 8 | 8.3359 | 10.60 | 2 | 149.3 | 9.7 | 4.2 | 0.3 |
| 0 0 10 | 6.6687 | 13.27 | 2 | 202.1 | 11.3 | 1.5 | 0.0 |
| 0 0 12 | 5.5572 | 15.94 | 2 | 106.2 | 2.2 | 0.9 | 0.0 |
| 1 1 1 | 3.9888 | 22.27 | 8 | 149.1 | 8.5 | 5.6 | 0.5 |
| 1 1 3 | 3.9329 | 22.59 | 8 | 211.2 | 16.5 | 8.8 | 1.1 |
| 1 1 5 | 3.8278 | 23.22 | 8 | 108.5 | 4.1 | 6.0 | 0.5 |
| 0 0 18 | 3.7048 | 24.00 | 2 | 171.9 | 2.4 | 7.4 | 0.2 |
| 1 1 7 | 3.6849 | 24.13 | 8 | 284.9 | 26.2 | 19.5 | 4.7 |
| 1 0 14 | 3.6689 | 24.24 | 4 | 88.9 | 1.3 | 7.6 | 0.4 |
| 1 1 9 | 3.5171 | 25.30 | 8 | 247.8 | 18.0 | 19.4 | 4.2 |
| 1 0 16 | 3.3752 | 26.39 | 4 | 149.3 | 3.0 | 19.1 | 1.9 |
| 1 1 11 | 3.3364 | 26.70 | 8 | 383.8 | 38.5 | 40.7 | 16.7 |
| 0 0 20 | 3.3343 | 26.71 | 2 | 394.9 | 10.2 | 25.8 | 1.7 |
| 1 1 13 | 3.1524 | 28.29 | 8 | 657.9 | 100.0 | 105.1 | 100.0 |
| 1 0 18 | 3.1148 | 28.64 | 4 | 175.0 | 3.4 | 25.1 | 2.8 |
| 0 0 22 | 3.0312 | 29.44 | 2 | 323.2 | 5.5 | 29.5 | 1.8 |
| 1 1 15 | 2.9719 | 30.04 | 8 | 619.1 | 77.8 | 81.9 | 54.2 |
| 1 0 20 | 2.8848 | 30.97 | 4 | 159.2 | 2.4 | 23.8 | 2.2 |
| 2 0 0 | 2.8764 | 31.07 | 2 | 1208.2 | 69.0 | 178.3 | 60.3 |
| 1 1 17 | 2.7993 | 31.94 | 8 | 648.5 | 74.9 | 98.6 | 70.0 |
| 0 0 24 | 2.7786 | 32.19 | 2 | 603.7 | 16.0 | 78.0 | 10.8 |
| 0 2 0 | 2.7773 | 32.21 | 2 | 1313.5 | 75.4 | 195.4 | 67.7 |
| 0 2 2 | 2.7677 | 32.32 | 4 | 104.6 | 0.9 | 18.4 | 1.2 |
| 0 2 4 | 2.7395 | 32.66 | 4 | 131.5 | 1.5 | 10.9 | 0.4 |
| 1 0 22 | 2.6817 | 33.39 | 4 | 127.8 | 1.3 | 19.4 | 1.3 |
| 2 0 10 | 2.6412 | 33.91 | 4 | 151.2 | 1.8 | 0.5 | 0.0 |
| 1 1 19 | 2.6370 | 33.97 | 8 | 384.6 | 23.0 | 57.9 | 21.5 |
| 0 2 8 | 2.6349 | 34.00 | 4 | 130.4 | 1.3 | 4.1 | 0.1 |
| 0 0 26 | 2.5649 | 34.95 | 2 | 530.8 | 10.3 | 77.7 | 9.2 |
| 0 2 10 | 2.5638 | 34.97 | 4 | 174.9 | 2.2 | 1.1 | 0.0 |
| 2 1 1 | 2.5524 | 35.13 | 8 | 313.9 | 14.3 | 48.4 | 14.2 |
| 2 1 3 | 2.5375 | 35.34 | 8 | 229.9 | 7.6 | 32.6 | 6.3 |
| 2 1 5 | 2.5086 | 35.76 | 8 | 152.0 | 3.2 | 17.4 | 1.8 |
| 1 1 21 | 2.4861 | 36.10 | 8 | 284.1 | 11.0 | 44.3 | 11.3 |
| 2 1 7 | 2.4671 | 36.39 | 8 | 102.8 | 1.4 | 6.5 | 0.2 |
| 0 0 28 | 2.3817 | 37.74 | 2 | 281.3 | 2.4 | 51.0 | 3.4 |
| 1 1 23 | 2.3467 | 38.32 | 8 | 230.1 | 6.3 | 42.9 | 9.5 |
| 0 0 30 | 2.2229 | 40.55 | 2 | 189.7 | 0.9 | 53.5 | 3.3 |
| 0 2 18 | 2.2222 | 40.56 | 4 | 150.1 | 1.2 | 7.2 | 0.1 |
| 1 1 25 | 2.2186 | 40.63 | 8 | 120.5 | 1.5 | 16.0 | 1.2 |
| 2 0 20 | 2.1780 | 41.42 | 4 | 318.6 | 5.1 | 25.1 | 1.4 |
| 1 2 16 | 2.1446 | 42.10 | 8 | 131.0 | 1.7 | 18.4 | 1.5 |
| 0 2 20 | 2.1340 | 42.32 | 4 | 341.6 | 5.6 | 24.8 | 1.3 |
| 2 0 22 | 2.0865 | 43.33 | 4 | 268.9 | 3.3 | 28.6 | 1.7 |
| 0 0 32 | 2.0840 | 43.39 | 2 | 245.6 | 1.4 | 30.6 | 1.0 |
| 1 2 18 | 2.0729 | 43.63 | 8 | 153.6 | 2.1 | 24.1 | 2.4 |
| 0 2 22 | 2.0477 | 44.19 | 4 | 276.9 | 3.3 | 27.8 | 1.5 |
| 1 2 20 | 2.0008 | 45.29 | 8 | 140.6 | 1.6 | 22.9 | 2.0 |
| 2 0 24 | 1.9984 | 45.34 | 4 | 522.6 | 11.2 | 73.5 | 10.3 |
| 2 2 0 | 1.9980 | 45.36 | 4 | 1040.2 | 44.4 | 169.3 | 54.8 |
| 0 2 24 | 1.9643 | 46.18 | 4 | 515.2 | 10.5 | 73.7 | 10.1 |
| 0 0 34 | 1.9614 | 46.25 | 2 | 401.7 | 3.2 | 56.8 | 3.0 |
| 1 2 22 | 1.9292 | 47.07 | 8 | 113.6 | 1.0 | 18.7 | 1.3 |
| 2 0 26 | 1.9143 | 47.45 | 4 | 454.9 | 7.7 | 73.2 | 9.5 |
| 2 2 10 | 1.9139 | 47.47 | 8 | 133.1 | 1.3 | 0.3 | 0.0 |
| 0 2 26 | 1.8843 | 48.26 | 4 | 454.9 | 7.4 | 73.1 | 9.2 |
| 0 0 36 | 1.8524 | 49.14 | 2 | 327.6 | 1.8 | 44.0 | 1.6 |
| 2 0 28 | 1.8344 | 49.66 | 4 | 250.2 | 2.1 | 48.2 | 3.8 |
| 0 2 28 | 1.8079 | 50.44 | 4 | 241.2 | 1.9 | 48.0 | 3.7 |
| 3 1 3 | 1.8066 | 50.48 | 8 | 133.3 | 1.1 | 8.4 | 0.2 |
| 3 1 7 | 1.7807 | 51.26 | 8 | 200.4 | 2.5 | 19.5 | 1.2 |
| 3 1 9 | 1.7607 | 51.89 | 8 | 160.0 | 1.5 | 17.9 | 1.0 |
| 2 0 30 | 1.7589 | 51.95 | 4 | 196.7 | 1.2 | 51.8 | 4.1 |
| 1 3 3 | 1.7570 | 52.01 | 8 | 161.4 | 1.6 | 8.4 | 0.2 |
| 0 0 38 | 1.7549 | 52.07 | 2 | 375.1 | 2.1 | 63.1 | 3.0 |
| 3 0 16 | 1.7421 | 52.49 | 4 | 293.1 | 2.5 | 44.5 | 3.0 |
| 3 1 11 | 1.7366 | 52.66 | 8 | 270.2 | 4.3 | 36.4 | 3.9 |
| 0 2 30 | 1.7355 | 52.70 | 4 | 160.3 | 0.7 | 50.5 | 3.8 |
| 1 3 7 | 1.7331 | 52.78 | 8 | 213.6 | 2.7 | 17.9 | 1.0 |
| 1 1 35 | 1.7198 | 53.22 | 8 | 125.9 | 0.9 | 18.7 | 1.0 |
| 1 3 9 | 1.7147 | 53.39 | 8 | 185.8 | 2.0 | 17.3 | 0.9 |
| 2 2 20 | 1.7138 | 53.42 | 8 | 280.4 | 4.4 | 24.1 | 1.7 |
| 3 1 13 | 1.7091 | 53.58 | 8 | 564.7 | 17.9 | 101.4 | 29.7 |
| 3 0 18 | 1.7030 | 53.79 | 4 | 347.9 | 3.4 | 58.9 | 5.0 |
| 1 3 11 | 1.6924 | 54.15 | 8 | 282.5 | 4.4 | 35.8 | 3.6 |
| 2 0 32 | 1.6876 | 54.32 | 4 | 178.0 | 0.9 | 27.1 | 1.0 |
| 3 1 15 | 1.6785 | 54.64 | 8 | 359.1 | 6.9 | 59.3 | 9.9 |
| 2 2 22 | 1.6682 | 55.00 | 8 | 234.3 | 2.9 | 27.0 | 2.0 |
| 0 0 40 | 1.6672 | 55.04 | 2 | 386.4 | 2.0 | 76.4 | 4.0 |
| 0 2 32 | 1.6669 | 55.05 | 4 | 219.4 | 1.3 | 29.2 | 1.2 |
| 1 3 13 | 1.6668 | 55.05 | 8 | 473.8 | 11.9 | 92.7 | 23.8 |
| 3 0 20 | 1.6623 | 55.21 | 4 | 314.0 | 2.6 | 55.0 | 4.2 |
| 3 1 17 | 1.6454 | 55.83 | 8 | 346.3 | 6.1 | 64.5 | 11.3 |
| 1 1 37 | 1.6430 | 55.92 | 8 | 710.7 | 25.8 | 97.0 | 25.4 |
| 1 3 15 | 1.6384 | 56.09 | 8 | 472.6 | 11.3 | 74.2 | 14.8 |
| 2 2 24 | 1.6221 | 56.70 | 8 | 454.3 | 10.2 | 69.4 | 12.7 |
| 3 0 22 | 1.6205 | 56.76 | 4 | 248.7 | 1.5 | 44.2 | 2.6 |
| 2 0 34 | 1.6205 | 56.76 | 4 | 291.5 | 2.1 | 46.2 | 2.8 |
| 3 1 19 | 1.6105 | 57.15 | 8 | 142.3 | 1.0 | 26.4 | 1.8 |
| 1 3 17 | 1.6077 | 57.26 | 8 | 504.6 | 12.3 | 90.5 | 21.3 |
| 0 2 34 | 1.6021 | 57.48 | 4 | 359.2 | 3.1 | 54.6 | 3.9 |
| 2 2 26 | 1.5762 | 58.51 | 8 | 396.2 | 7.2 | 68.9 | 11.9 |
| 1 3 19 | 1.5751 | 58.56 | 8 | 306.8 | 4.3 | 53.9 | 7.3 |
| 1 1 39 | 1.5720 | 58.68 | 8 | 204.7 | 1.9 | 44.0 | 4.8 |
| 2 0 36 | 1.5574 | 59.29 | 4 | 215.2 | 1.0 | 30.8 | 1.2 |
| 2 3 1 | 1.5564 | 59.33 | 8 | 249.6 | 2.8 | 44.8 | 5.0 |
| 2 3 3 | 1.5531 | 59.47 | 8 | 185.3 | 1.5 | 30.5 | 2.3 |
| 0 2 36 | 1.5411 | 59.98 | 4 | 295.4 | 1.9 | 42.6 | 2.2 |
| 1 3 21 | 1.5410 | 59.98 | 8 | 230.2 | 2.3 | 41.5 | 4.2 |
| 2 2 28 | 1.5307 | 60.43 | 8 | 218.0 | 2.0 | 45.4 | 5.0 |
| 2 1 35 | 1.5272 | 60.58 | 8 | 197.5 | 1.7 | 28.2 | 1.9 |
| 1 1 41 | 1.5065 | 61.50 | 8 | 115.8 | 0.6 | 29.2 | 2.0 |
| 1 3 23 | 1.5061 | 61.52 | 8 | 187.8 | 1.5 | 39.8 | 3.7 |
| 2 0 38 | 1.4981 | 61.89 | 4 | 254.6 | 1.3 | 46.6 | 2.5 |
| 2 2 30 | 1.4859 | 62.45 | 8 | 170.9 | 1.2 | 48.9 | 5.5 |
| 0 2 38 | 1.4836 | 62.56 | 4 | 338.0 | 2.3 | 60.7 | 4.2 |
| 3 2 16 | 1.4758 | 62.93 | 8 | 264.8 | 2.7 | 42.9 | 4.2 |
| 2 1 37 | 1.4726 | 63.08 | 8 | 220.7 | 1.9 | 36.8 | 3.1 |
| 3 2 18 | 1.4518 | 64.09 | 8 | 313.8 | 3.7 | 56.7 | 7.1 |
| 1 1 43 | 1.4458 | 64.39 | 8 | 169.6 | 1.1 | 43.0 | 4.0 |
| 2 0 40 | 1.4424 | 64.56 | 4 | 269.4 | 1.3 | 58.5 | 3.7 |
| 2 2 32 | 1.4422 | 64.57 | 8 | 160.0 | 0.9 | 25.8 | 1.5 |
| 4 0 0 | 1.4382 | 64.77 | 2 | 615.5 | 3.5 | 114.7 | 7.1 |
| 4 0 2 | 1.4369 | 64.84 | 4 | 188.2 | 0.6 | 31.3 | 1.1 |
| 0 2 40 | 1.4294 | 65.22 | 4 | 348.1 | 2.2 | 73.3 | 5.8 |
| 3 2 20 | 1.4263 | 65.38 | 8 | 284.1 | 2.9 | 53.0 | 6.0 |
| 2 1 39 | 1.4209 | 65.66 | 8 | 214.5 | 1.6 | 40.3 | 3.5 |
| 3 2 22 | 1.3997 | 66.78 | 8 | 226.0 | 1.8 | 42.6 | 3.8 |
| 2 2 34 | 1.3997 | 66.78 | 8 | 262.8 | 2.4 | 44.3 | 4.1 |
| 4 1 1 | 1.3920 | 67.20 | 8 | 345.5 | 4.1 | 66.3 | 9.0 |
| 4 1 3 | 1.3896 | 67.33 | 8 | 239.9 | 1.9 | 41.9 | 3.6 |
| 1 1 45 | 1.3895 | 67.34 | 8 | 99.3 | 0.3 | 23.2 | 1.1 |
| 0 4 0 | 1.3886 | 67.38 | 2 | 890.9 | 6.7 | 168.1 | 14.5 |
| 0 2 42 | 1.3784 | 67.95 | 4 | 191.6 | 0.6 | 38.1 | 1.5 |
| 3 2 24 | 1.3722 | 68.30 | 8 | 157.8 | 0.8 | 26.6 | 1.4 |
| 2 1 41 | 1.3720 | 68.31 | 8 | 172.4 | 1.0 | 34.0 | 2.3 |
| 2 2 36 | 1.3584 | 69.09 | 8 | 195.6 | 1.2 | 29.8 | 1.8 |

## Limits

Texture, absorption, anomalous scattering and diffuse scattering are left out. Each ordering is periodic, so lines that come only from its order would be weaker, broader or absent in a disordered sample. The neutron pattern is the nuclei's alone, with no magnetic lines. Neutrons are strongly absorbed by natural Eu, and that absorption is left out. For these phonons DFT's structure of F2 was relaxed afresh in the learned potential, which changed it by 6.5% in volume and up to 0.14 Å in an atom's place. Only the thermal motion and expansion come from the result, which can differ from the search's structure too.


DFT did not finish relaxing F2, so its peaks' angles, and their shifts in the learned potential's cell, are for a cell that isn't
  at DFT's minimum.